# The orderings of MgHg2B12O21 on framework F1

The nominal charges in MgHg2B12O21 are Mg +2, Hg +2, B +3 and O -2. This lists ways in which its elements can be arranged on one framework, each relaxed, atoms and cell together. These energies come from a learned interatomic potential, not from DFT, and are for static structures at zero pressure.

Framework F1 was taken from state S1. In its cell of 36 atoms, Mg and Hg share sites, which gives 3 arrangements. With the shared sites taken as alike it has space group P1, and 1 symmetry operations map the cell on itself. Symmetry leaves 3 distinct ones, and all were relaxed.

The mean cell, in Å and degrees: a 5.592, b 8.281, c 9.663, α 118.4, β 92.2, γ 98.3
Its other atoms, in fractional coordinates:
B 0.271 0.978 0.102
B 0.735 0.748 0.663
B 0.570 0.008 0.304
B 0.022 0.986 0.640
B 0.030 0.658 0.015
B 0.075 0.251 0.180
B 0.659 0.460 0.867
B 0.839 0.445 0.101
B 0.890 0.177 0.532
B 0.303 0.860 0.424
B 0.603 0.703 0.274
B 0.266 0.288 0.700
O 0.917 0.909 0.734
O 0.493 0.066 0.188
O 0.201 0.365 0.320
O 0.504 0.780 0.703
O 0.096 0.315 0.609
O 0.436 0.720 0.380
O 0.475 0.418 0.754
O 0.686 0.539 0.218
O 0.221 0.790 0.032
O 0.115 0.075 0.081
O 0.667 0.837 0.233
O 0.228 0.145 0.733
O 0.830 0.052 0.584
O 0.360 0.000 0.390
O 0.045 0.566 0.097
O 0.677 0.354 0.941
O 0.834 0.611 0.904
O 0.888 0.294 0.121
O 0.758 0.171 0.411
O 0.119 0.844 0.508
O 0.787 0.581 0.560
The shared sites:
1 0.581 0.065 0.823
2 0.172 0.596 0.550
3 0.586 0.374 0.346

Each line gives the elements on the shared sites in that order, the space group before relaxing if it isn't P1, the number of arrangements that symmetry makes the same as this one, the relaxed volume in Å³/atom, and the energy in meV per atom above the lowest state of MgHg2B12O21 that the search found. 

Hg Hg Mg, ×1, 10.65, 0.0
Mg Hg Hg, ×1, 10.24, +14.2
Hg Mg Hg, ×1, 10.72, +12.1

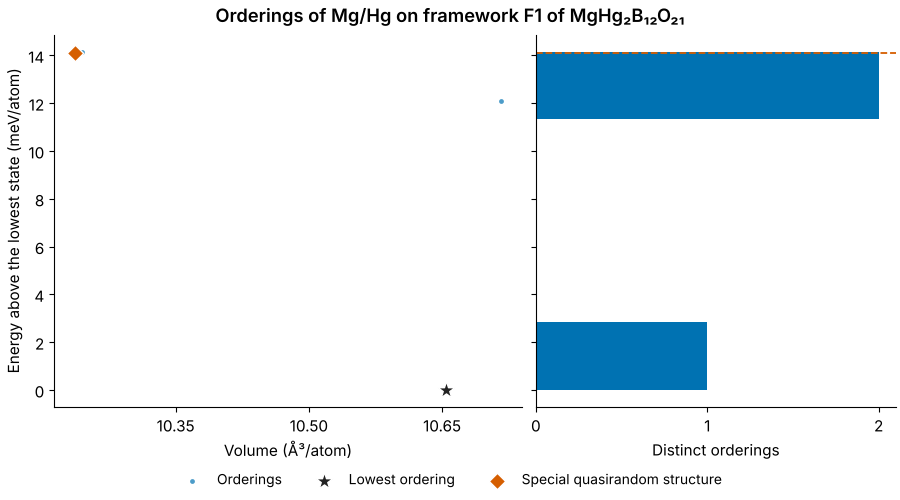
The 3 distinct orderings of Mg/Hg in the 36-atom cell of framework F1 lie from 0.0 to +14.2 meV/atom once relaxed. The special quasirandom structure lies at +14.1. The mean over all arrangements is +8.7.
